# Thermoelectric transport: Cs5NaSb2O8, polymorph F1

The bands are VASP's, in r²SCAN, with a Hubbard U where the polymorph has one.

The nominal charges in Cs5NaSb2O8 are Cs +1, Na +1, Sb +5 and O -2.

## Thermoelectric transport in Cs5NaSb2O8 (F1)

The values are those of state F1-4, which stands for the polymorph. The bands, and any rates of scattering, are those of the calculation of the carriers.

### From the bands alone

The Seebeck coefficient S is the mean entropy that a carrier takes with it, over its charge. It depends on how the time between collisions changes with energy, and not on its size, so with few carriers, all of one kind, the bands nearly settle it. Rigid bands are filled to each doping. Two simple models show how much it hangs on the scattering: one time for all carriers, and a rate in proportion to the density of states, as sound waves give. σ/τ is the conductivity for each second of that one time. A mean S is tr(σS)/tr σ, in which each direction counts by its conductivity, so off-diagonal terms can put it outside the three entries shown. The second model's rate can turn the sign of S, which is that model's doing and no prediction. Where heat excites about as many carriers as the doping gives, electrons and holes cancel in S, which then hangs on the gap and on the ratio of their times.

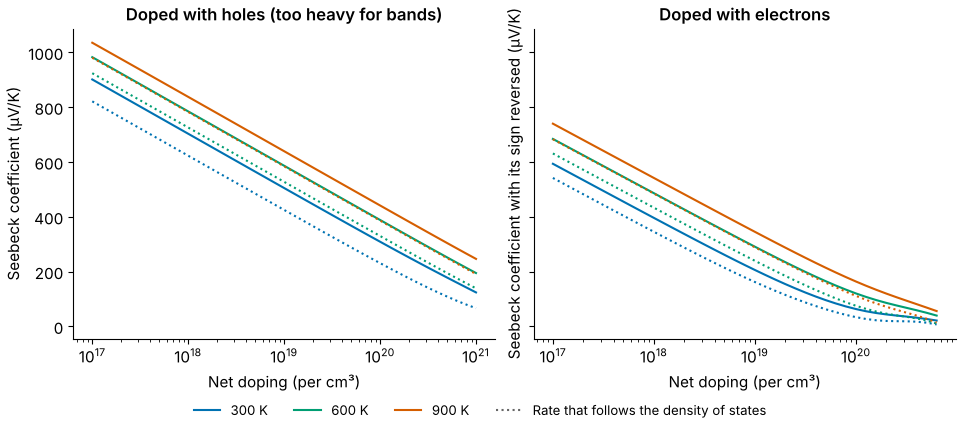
The Seebeck coefficient of Cs5NaSb2O8 (F1) from its bands alone, for grains side by side. Solid lines give every carrier the same time between collisions, and dotted ones a rate of scattering in proportion to the density of states. Where the carriers are too heavy for bands, the values are only formal.

With holes, which are too heavy for band transport, so that these are formal values, BoltzTraP2's sums give the following, with S in μV/K:

| T (K) | Net doping per cm³ | Fermi level into the band (eV) | S xx | S yy | S zz | Mean S | Mean S in the second model | σ/τ (S/(m s)) |
| --- | --- | --- | --- | --- | --- | --- | --- | --- |
| 300 | 10¹⁷ | −0.214 | +902 | +913 | +893 | +902 | +822 | 3.26×10¹⁴ |
| 300 | 3×10¹⁷ | −0.185 | +808 | +819 | +798 | +807 | +727 | 9.79×10¹⁴ |
| 300 | 10¹⁸ | −0.154 | +704 | +715 | +695 | +703 | +623 | 3.26×10¹⁵ |
| 300 | 3×10¹⁸ | −0.126 | +609 | +621 | +600 | +609 | +529 | 9.78×10¹⁵ |
| 300 | 10¹⁹ | −0.095 | +506 | +517 | +496 | +505 | +425 | 3.25×10¹⁶ |
| 300 | 3×10¹⁹ | −0.066 | +412 | +423 | +402 | +411 | +332 | 9.67×10¹⁶ |
| 300 | 10²⁰ | −0.034 | +310 | +321 | +300 | +309 | +231 | 3.14×10¹⁷ |
| 300 | 3×10²⁰ | −0.003 | +219 | +231 | +210 | +219 | +145 | 8.76×10¹⁷ |
| 300 | 10²¹ | +0.037 | +125 | +138 | +113 | +124 | +67 | 2.37×10¹⁸ |
| 600 | 10¹⁷ | −0.497 | +986 | +994 | +972 | +983 | +924 | 1.66×10¹⁴ |
| 600 | 3×10¹⁷ | −0.441 | +891 | +899 | +878 | +889 | +830 | 4.99×10¹⁴ |
| 600 | 10¹⁸ | −0.378 | +787 | +795 | +775 | +785 | +726 | 1.66×10¹⁵ |
| 600 | 3×10¹⁸ | −0.322 | +693 | +701 | +680 | +690 | +631 | 4.99×10¹⁵ |
| 600 | 10¹⁹ | −0.259 | +589 | +597 | +576 | +587 | +528 | 1.66×10¹⁶ |
| 600 | 3×10¹⁹ | −0.202 | +495 | +503 | +482 | +492 | +433 | 4.96×10¹⁶ |
| 600 | 10²⁰ | −0.139 | +391 | +399 | +378 | +389 | +330 | 1.64×10¹⁷ |
| 600 | 3×10²⁰ | −0.081 | +298 | +305 | +285 | +295 | +237 | 4.75×10¹⁷ |
| 600 | 10²¹ | −0.012 | +198 | +205 | +184 | +195 | +139 | 1.42×10¹⁸ |
| 900 | 10¹⁷ | −0.803 | +1037 | +1040 | +1031 | +1036 | +981 | 1.08×10¹⁴ |
| 900 | 3×10¹⁷ | −0.717 | +943 | +945 | +937 | +941 | +886 | 3.23×10¹⁴ |
| 900 | 10¹⁸ | −0.624 | +840 | +842 | +834 | +838 | +783 | 1.08×10¹⁵ |
| 900 | 3×10¹⁸ | −0.539 | +745 | +747 | +739 | +743 | +688 | 3.23×10¹⁵ |
| 900 | 10¹⁹ | −0.445 | +641 | +643 | +635 | +640 | +584 | 1.08×10¹⁶ |
| 900 | 3×10¹⁹ | −0.360 | +547 | +549 | +541 | +545 | +490 | 3.23×10¹⁶ |
| 900 | 10²⁰ | −0.266 | +443 | +445 | +437 | +442 | +386 | 1.07×10¹⁷ |
| 900 | 3×10²⁰ | −0.180 | +349 | +351 | +344 | +348 | +293 | 3.14×10¹⁷ |
| 900 | 10²¹ | −0.081 | +248 | +249 | +244 | +247 | +191 | 9.83×10¹⁷ |

With four different tenths of the k-points left out of the fit, the mean S at 300 K and 10¹⁹ holes per cm³ is +504.7, +503.9, +504.5 and +503.8.

With electrons, BoltzTraP2's sums give the following, with S in μV/K:

| T (K) | Net doping per cm³ | Fermi level into the band (eV) | S xx | S yy | S zz | Mean S | Mean S in the second model | σ/τ (S/(m s)) |
| --- | --- | --- | --- | --- | --- | --- | --- | --- |
| 300 | 10¹⁷ | −0.114 | −594 | −594 | −594 | −594 | −542 | 5.83×10¹⁵ |
| 300 | 3×10¹⁷ | −0.085 | −499 | −499 | −499 | −499 | −448 | 1.75×10¹⁶ |
| 300 | 10¹⁸ | −0.053 | −396 | −396 | −396 | −396 | −345 | 5.83×10¹⁶ |
| 300 | 3×10¹⁸ | −0.022 | −304 | −304 | −303 | −304 | −255 | 1.74×10¹⁷ |
| 300 | 10¹⁹ | +0.016 | −206 | −206 | −206 | −206 | −162 | 5.78×10¹⁷ |
| 300 | 3×10¹⁹ | +0.065 | −128 | −128 | −126 | −127 | −91 | 1.71×10¹⁸ |
| 300 | 10²⁰ | +0.156 | −64 | −64 | −63 | −64 | −34 | 5.28×10¹⁸ |
| 300 | 3×10²⁰ | +0.306 | −35 | −35 | −40 | −37 | −19 | 1.37×10¹⁹ |
| 600 | 10¹⁷ | −0.283 | −685 | −685 | −684 | −684 | −631 | 5.51×10¹⁵ |
| 600 | 3×10¹⁷ | −0.226 | −590 | −590 | −590 | −590 | −537 | 1.65×10¹⁶ |
| 600 | 10¹⁸ | −0.163 | −486 | −487 | −486 | −486 | −434 | 5.51×10¹⁶ |
| 600 | 3×10¹⁸ | −0.105 | −393 | −393 | −392 | −392 | −340 | 1.65×10¹⁷ |
| 600 | 10¹⁹ | −0.038 | −291 | −291 | −291 | −291 | −240 | 5.47×10¹⁷ |
| 600 | 3×10¹⁹ | +0.033 | −203 | −203 | −203 | −203 | −154 | 1.61×10¹⁸ |
| 600 | 10²⁰ | +0.140 | −120 | −120 | −122 | −121 | −76 | 5.07×10¹⁸ |
| 600 | 3×10²⁰ | +0.297 | −68 | −68 | −75 | −70 | −36 | 1.36×10¹⁹ |
| 900 | 10¹⁷ | −0.476 | −739 | −739 | −742 | −740 | −683 | 5.17×10¹⁵ |
| 900 | 3×10¹⁷ | −0.390 | −645 | −645 | −647 | −646 | −589 | 1.55×10¹⁶ |
| 900 | 10¹⁸ | −0.297 | −541 | −541 | −544 | −542 | −485 | 5.17×10¹⁶ |
| 900 | 3×10¹⁸ | −0.210 | −447 | −447 | −450 | −448 | −391 | 1.55×10¹⁷ |
| 900 | 10¹⁹ | −0.113 | −344 | −345 | −347 | −345 | −289 | 5.14×10¹⁷ |
| 900 | 3×10¹⁹ | −0.017 | −254 | −254 | −257 | −255 | −199 | 1.52×10¹⁸ |
| 900 | 10²⁰ | +0.111 | −162 | −162 | −168 | −164 | −112 | 4.84×10¹⁸ |
| 900 | 3×10²⁰ | +0.281 | −94 | −94 | −102 | −97 | −53 | 1.32×10¹⁹ |

With four different tenths of the k-points left out of the fit, the mean S at 300 K and 10¹⁹ electrons per cm³ is −205.2, −205.9, −206.2 and −205.2.

### With calculated scattering

The power factor S²σ needs the time between collisions, which the calculation of the mobility gave state by state. The figure of merit is zT = S²σT/(κₑ + κₗ), where κₑ is the heat that the carriers conduct and κₗ the lattice's. The means are for grains side by side, which is the most that a polycrystal can conduct. In their Seebeck coefficient each direction counts by its conductivity, whereas AMSET's printout, shown with the mobility, has the plain mean. By convention here, the highest power factor is sought only where the Seebeck coefficient is at least 100 μV/K in size, and the highest zT at any doping. L = κₑ/σT is the Lorenz number, which tends to π²k²/3e² in a metal. The lattice's conductivity is the polymorph's mean from its phonons in the learned potential, with that calculation's limits, which grow when it is hot: 0.51 W/(m K) at 300 K, 0.45 W/(m K) at 600 K and 0.42 W/(m K) at 900 K.

With electrons at 300 K, the tensors that AMSET returned give:

| Electrons per cm³ | σ (S/cm) | S (μV/K) | S²σ (μW/(cm K²)) | κₑ (W/(m K)) | L (10⁻⁸ V²/K²) | zT |
| --- | --- | --- | --- | --- | --- | --- |
| 3×10¹⁷ | 0.545 | −467 | 0.119 | 2.94×10⁻⁴ | 1.80 | 0.0071 |
| 10¹⁸ | 1.75 | −367 | 0.237 | 9.59×10⁻⁴ | 1.82 | 0.014 |
| 3×10¹⁸ | 4.99 | −280 | 0.391 | 0.00280 | 1.87 | 0.023 |
| 10¹⁹ | 15.2 | −192 | 0.565 | 0.00887 | 1.94 | 0.033 |
| 3×10¹⁹ | 42.4 | −124 | 0.651 | 0.0254 | 1.99 | 0.037 |
| 10²⁰ | 129 | −65 | 0.548 | 0.0831 | 2.15 | 0.028 |

The power factor peaks, between those rows, at 0.653 μW/(cm K²), with 3.4×10¹⁹ electrons per cm³ and S = −116 μV/K. The coarser mesh gives 0.657. The figure of merit peaks, between those rows, at 0.0368, with 3.0×10¹⁹ electrons per cm³ and S = −124 μV/K. The coarser mesh gives 0.0371. The best row has zT = 6.51×10⁻⁵ W/(m K²) × 300 K / (0.0254 + 0.505) W/(m K) = 0.037.

With electrons at 600 K, the tensors that AMSET returned give:

| Electrons per cm³ | σ (S/cm) | S (μV/K) | S²σ (μW/(cm K²)) | κₑ (W/(m K)) | L (10⁻⁸ V²/K²) | zT |
| --- | --- | --- | --- | --- | --- | --- |
| 3×10¹⁷ | 0.228 | −581 | 0.0769 | 2.60×10⁻⁴ | 1.90 | 0.010 |
| 10¹⁸ | 0.753 | −479 | 0.173 | 8.61×10⁻⁴ | 1.91 | 0.023 |
| 3×10¹⁸ | 2.23 | −386 | 0.332 | 0.00256 | 1.91 | 0.044 |
| 10¹⁹ | 7.23 | −287 | 0.597 | 0.00839 | 1.94 | 0.078 |
| 3×10¹⁹ | 20.8 | −203 | 0.857 | 0.0248 | 1.99 | 0.11 |
| 10²⁰ | 64.2 | −125 | 0.997 | 0.0816 | 2.12 | 0.11 |
| 3×10²⁰ | 175 | −74 | 0.955 | 0.225 | 2.14 | 0.085 |

The power factor peaks, between those rows, at 1.01 μW/(cm K²), with 1.3×10²⁰ electrons per cm³ and S = −109 μV/K. The coarser mesh gives 1.01. The figure of merit peaks, between those rows, at 0.116, with 6.0×10¹⁹ electrons per cm³ and S = −155 μV/K. The coarser mesh gives 0.117. The best row has zT = 9.97×10⁻⁵ W/(m K²) × 600 K / (0.0816 + 0.449) W/(m K) = 0.11.

With electrons at 900 K, the tensors that AMSET returned give:

| Electrons per cm³ | σ (S/cm) | S (μV/K) | S²σ (μW/(cm K²)) | κₑ (W/(m K)) | L (10⁻⁸ V²/K²) | zT |
| --- | --- | --- | --- | --- | --- | --- |
| 3×10¹⁷ | 0.145 | −640 | 0.0595 | 2.38×10⁻⁴ | 1.82 | 0.013 |
| 10¹⁸ | 0.482 | −537 | 0.139 | 7.90×10⁻⁴ | 1.82 | 0.029 |
| 3×10¹⁸ | 1.43 | −444 | 0.282 | 0.00235 | 1.82 | 0.060 |
| 10¹⁹ | 4.70 | −343 | 0.551 | 0.00774 | 1.83 | 0.11 |
| 3×10¹⁹ | 13.6 | −254 | 0.881 | 0.0227 | 1.85 | 0.18 |
| 10²⁰ | 42.6 | −166 | 1.17 | 0.0719 | 1.88 | 0.21 |
| 3×10²⁰ | 115 | −97 | 1.08 | 0.188 | 1.82 | 0.16 |

The power factor peaks, between those rows, at 1.20 μW/(cm K²), with 1.4×10²⁰ electrons per cm³ and S = −143 μV/K. The coarser mesh gives 1.19. The figure of merit peaks, between those rows, at 0.213, with 9.5×10¹⁹ electrons per cm³ and S = −170 μV/K. The coarser mesh gives 0.212. The best row has zT = 1.17×10⁻⁴ W/(m K²) × 900 K / (0.0719 + 0.424) W/(m K) = 0.21.

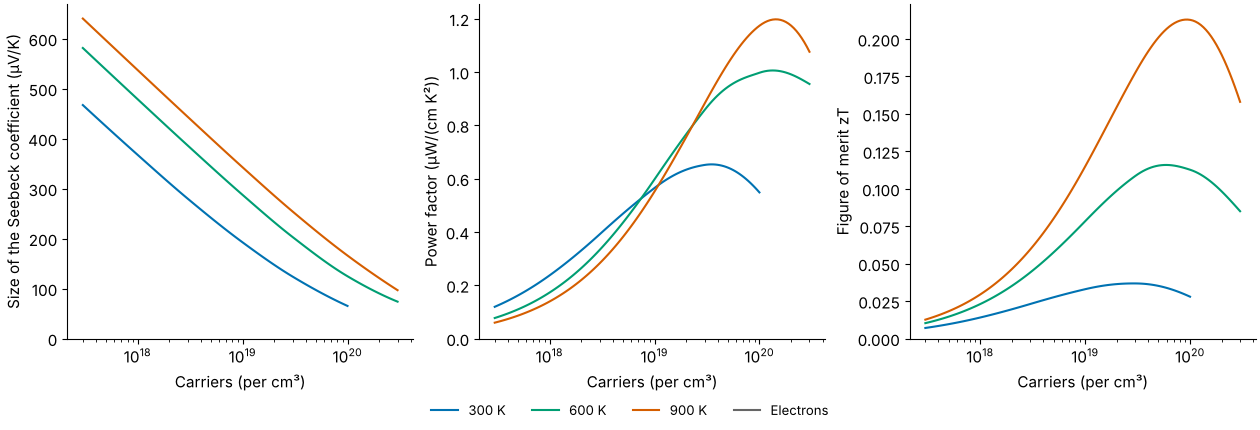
The Seebeck coefficient, power factor and figure of merit of Cs5NaSb2O8 (F1) against doping, for grains side by side, with calculated scattering rates. Each curve ends at 10²¹ per cm³, or sooner where the Fermi level lies too deep in the band for these sums. The free path is too short for the Boltzmann equation for electrons at 900 K.

### Limits

The error bar on a Seebeck coefficient from the bands alone is its largest change when a tenth of the k-points is left out of the fit. An error bar on a value with calculated scattering is its change on a coarser mesh. That covers the sampling alone, and not the functional or the model. The electrons' coupling to polar phonons is α = 3.8, and AMSET's rates are only of the first order in it, so their mobility from the Boltzmann equation is rough. At 900 K the electrons' free path is no more than an atomic spacing, so the Boltzmann equation fails there, with all that rests on it. Two of the holes' bands meet within 0.1 eV of the edge. The series rounds such a crossing, which can move the mass by more than its error bar. No power factor is given for holes. The holes' conductivity mass is over 3 electron masses, so they would go only about an atomic spacing between collisions, and band transport doesn't describe them. The holes are so heavy that they may hop, and the Seebeck coefficient of a band then doesn't apply. The error bar on zT also has that of the lattice's conductivity, 5% at 300 K and taken as the same share when hot, added in quadrature. A power factor is only as good as the mobility, whose limits it shares, and so is zT. The bands are taken as rigid, and as they are at 0 K. Whether the crystal can be doped so far, or survives these temperatures, isn't decided here.
